# The vibrations of Rb9Ca5Sn4H27

The nominal charges in Rb9Ca5Sn4H27 are Rb +1, Ca +2, Sn +2 and H -1. These are the harmonic vibrations of its low states, in a learned interatomic potential.

## S1, at 0.0 meV/atom

Harmonic phonons, in a supercell of 90 atoms: the mean frequency is 16.22 THz and the highest 128.09 THz.
At the few wave vectors tested for instability, no mode lies below 0.3i THz.
The zero-point energy is 100.6 meV/atom. The vibrational free energy is 57.3 meV/atom at 300 K and -172.0 at 900 K, with entropies of 2.96 and 5.58 k per atom.

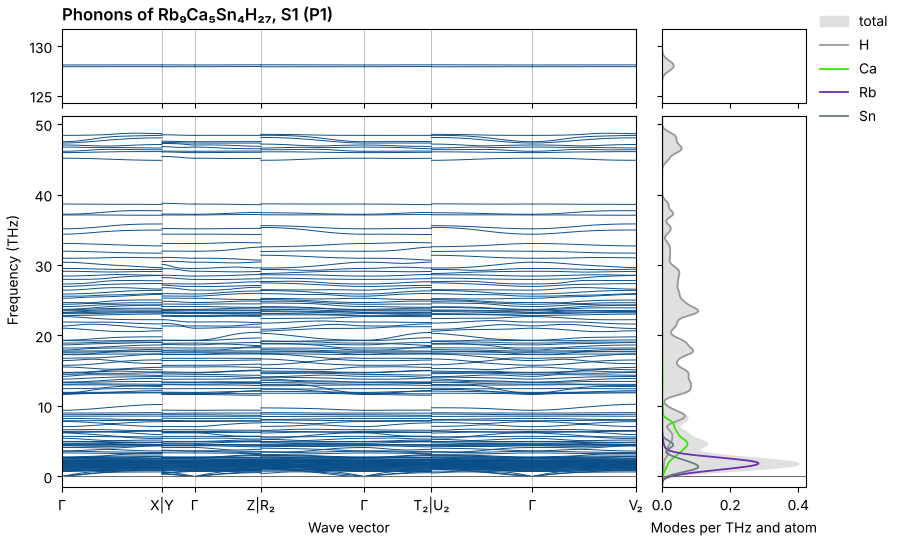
The phonon dispersion of S1, the lowest state, and its density of states by element, from finite displacements in a supercell of 720 atoms in the learned potential, with no splitting of longitudinal and transverse optical modes at Γ (the frequency axis is broken). No branch is imaginary by more than 0.1i THz. The top tenth of the frequency range, which ends near 128.1 THz, is 100% H by kinetic energy, and the lowest 15% of the modes are 64% Rb and 31% Sn.

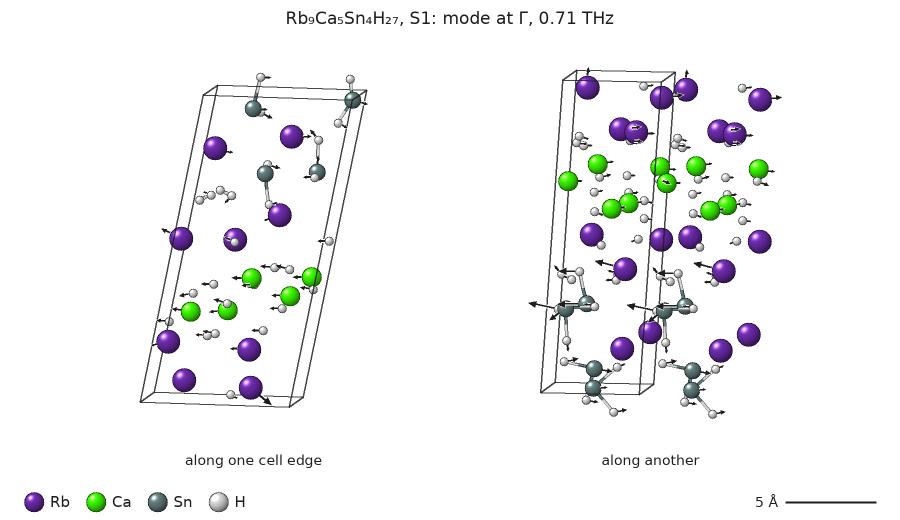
The lowest optical mode at Γ, in S1: 0.71 THz (24 cm⁻¹). By kinetic energy it is 47% Sn and 46% Rb. The arrows give the atoms' displacements, much enlarged and seen along two edges of the cell. Those under 15% of the largest are left out.

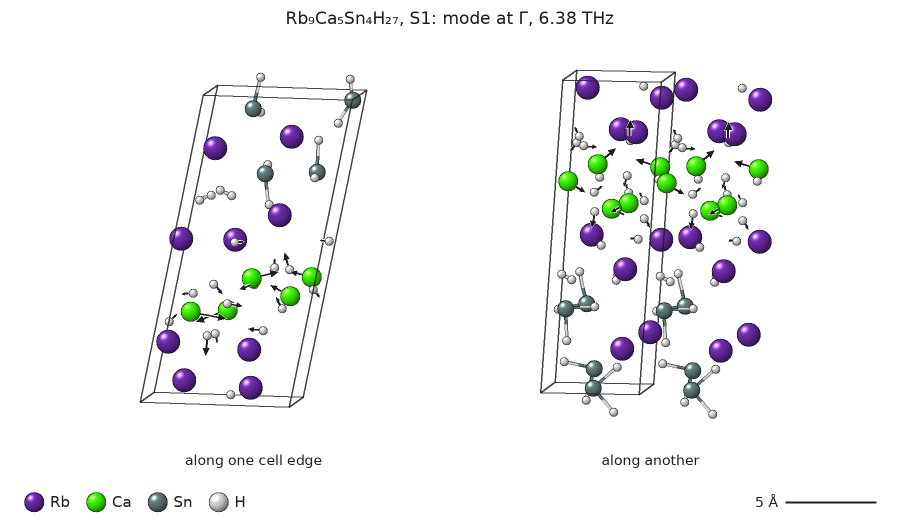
The mode at Γ in which Ca carries most of the motion, in S1: 6.38 THz (213 cm⁻¹). By kinetic energy it is 98% Ca. The arrows give the atoms' displacements, much enlarged and seen along two edges of the cell. Those under 15% of the largest are left out.

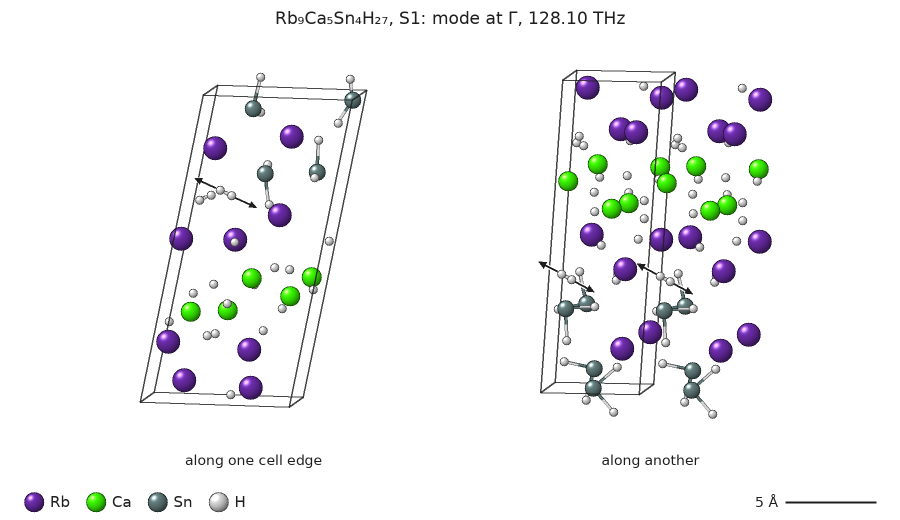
The highest mode at Γ, in S1: 128.10 THz (4273 cm⁻¹). By kinetic energy it is 100% H. The arrows give the atoms' displacements, much enlarged and seen along two edges of the cell. Those under 15% of the largest are left out.

## S2, at +0.1 meV/atom

Harmonic phonons, in a supercell of 90 atoms: the mean frequency is 16.34 THz and the highest 129.05 THz.
At the few wave vectors tested for instability, no mode lies below 0.3i THz.
The zero-point energy is 101.4 meV/atom. The vibrational free energy is 60.1 meV/atom at 300 K and -163.5 at 900 K, with entropies of 2.85 and 5.47 k per atom.

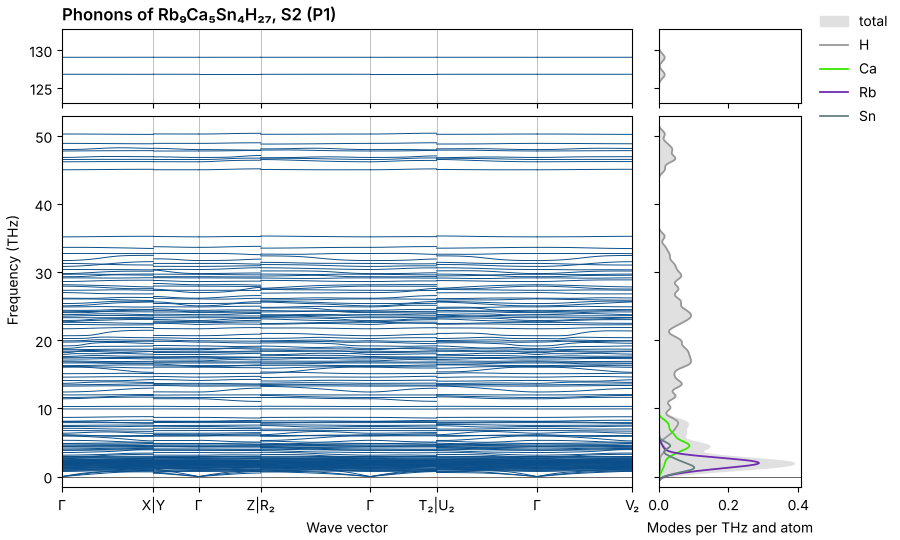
The phonon dispersion of S2, at +0.1 meV/atom, and its density of states by element, from finite displacements in a supercell of 720 atoms in the learned potential, with no splitting of longitudinal and transverse optical modes at Γ (the frequency axis is broken). No branch is imaginary. The top tenth of the frequency range, which ends near 129.1 THz, is 100% H by kinetic energy, and the lowest 15% of the modes are 61% Rb and 33% Sn.

## S3, at +0.2 meV/atom

Harmonic phonons, in a supercell of 90 atoms: the mean frequency is 16.21 THz and the highest 128.40 THz.
This small supercell only interpolates most wave vectors, so imaginary modes in it are weak evidence of instability. They came out at q = (0.5, 0, 0.5), 0.43i THz (its cell is too large to follow); q = (0.5, 0, 0), 0.42i THz (its cell is too large to follow); q = (0, 0.5, 0), 0.41i THz (its cell is too large to follow).
The zero-point energy is 100.6 meV/atom. The vibrational free energy is 57.6 meV/atom at 300 K and -170.9 at 900 K, with entropies of 2.94 and 5.57 k per atom.

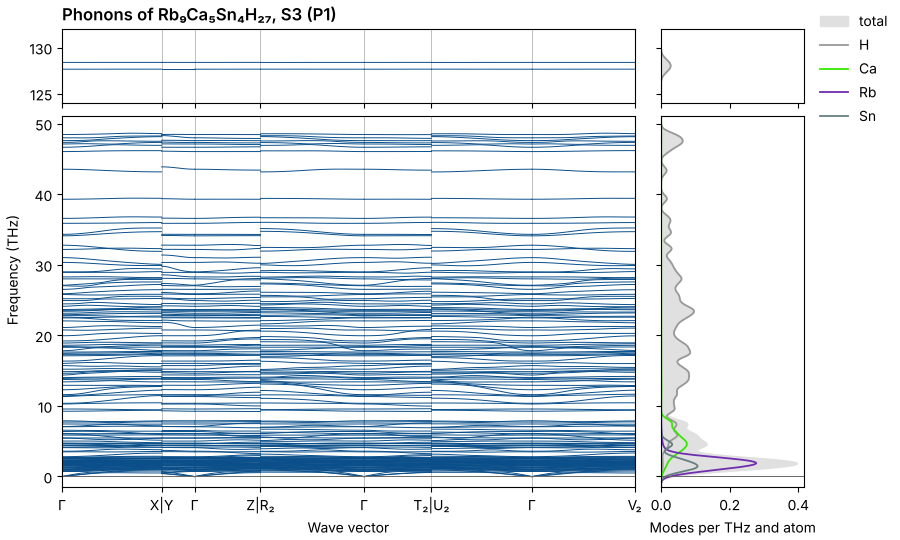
The phonon dispersion of S3, at +0.2 meV/atom, and its density of states by element, from finite displacements in a supercell of 720 atoms in the learned potential, with no splitting of longitudinal and transverse optical modes at Γ (the frequency axis is broken). No branch is imaginary by more than 0.1i THz. The search's smaller supercell had given 0.43i THz at q = (0.5, 0, 0.5), which this one doesn't bear out. The top tenth of the frequency range, which ends near 128.4 THz, is 100% H by kinetic energy, and the lowest 15% of the modes are 65% Rb and 30% Sn.
